# The search for the structures of Ag4B2OF8

The nominal charges in Ag4B2OF8 are Ag +1, B +3, O -2 and F -1. A search relaxed 29596 starts, in cells of up to 60 atoms, and found 2820 distinct states, numbered from the lowest. These energies come from a learned interatomic potential, not from DFT, and are for static structures at zero pressure. They are in meV per atom above the lowest state. A structure is given by its space group, its conventional cell in Å and degrees, and one atom of each site, with its Wyckoff position and fractional coordinates. Wave vectors and meshes refer to the primitive cell that was calculated, which isn't always the one printed. An atom's neighbours are those within 1.2 times the distance of its nearest, with each distance scaled by the two atoms' covalent radii, and any within the sum of those radii.

## The course of the search

Of the states, 22 lie within 5 meV/atom of the lowest, 98 within 10, 752 within 25, 2300 within 50 and 2804 within 100. After the first search, 3 more lineages each began from starts of their own, and then all were merged. Before the merger the first search ended at +4.9 meV/atom, and the others at +6.8, +5.7 and 0.0. No start reached the lowest state directly: it came from changing or reordering another, so a lower state may well exist. Within 50 meV/atom of it, starts reached 2299 states, 1822 of them only once and 166 twice. By the Chao1 estimate about 9934 more in that range were missed.

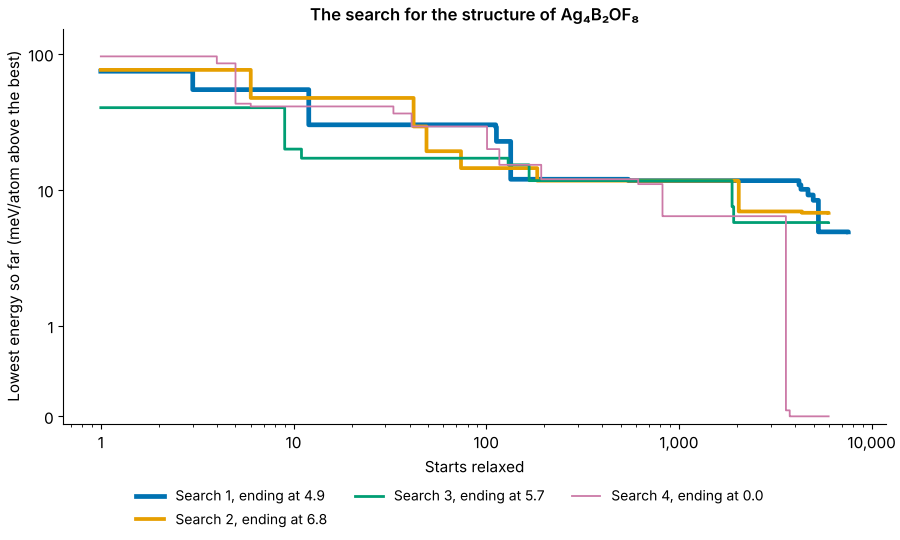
The lowest energy against the number of starts in 4 independent searches, which ended at 4.9, 6.8, 5.7 and 0.0 meV/atom above the lowest state. They were then merged, and 3,960 more starts, not shown, found nothing lower. The energy axis is linear up to 1 meV/atom and logarithmic above.

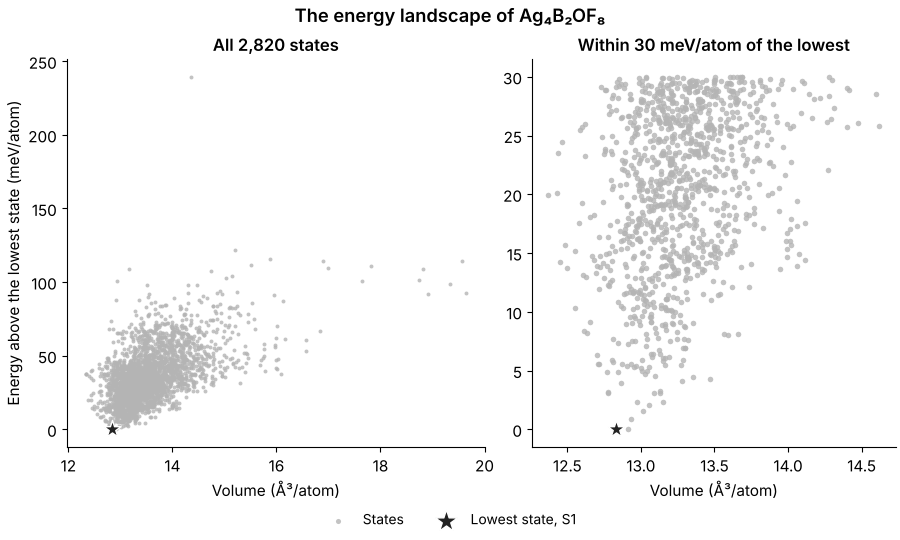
The energy and volume of the 2,820 states that the search relaxed fully, of which 1,127 lie within 30 meV/atom of the lowest. The lowest, S1, has space group P21/m and 12.83 Å³/atom. Only the lower starts were followed to the end, so high states are under-counted.

## The low-lying structures

S1, with 30 atoms in the cell that was calculated:
P21/m; a 4.427, b 7.452, c 11.670, α 90.0, β 90.4, γ 90.0
Ag 4f 0.068 0.982 0.177
Ag 2c 0.000 0.000 0.500
Ag 2e 0.449 0.250 0.606
B 2e 0.632 0.250 0.352
B 2e 0.565 0.250 0.006
O 2e 0.231 0.750 0.538
F 2e 0.150 0.750 0.737
F 2e 0.441 0.250 0.896
F 4f 0.550 0.905 0.666
F 4f 0.748 0.402 0.019
F 2e 0.015 0.250 0.697
F 2e 0.659 0.750 0.911
Ag has 2 or 6 O/F at 2.17–2.62 Å (uncounted ones from 2.70); B has 4 O/F at 1.39–1.42 Å.
Volume 12.83 Å³/atom. Energy 0.0 meV/atom.
By those neighbours, the Ag polyhedra share corners and edges with one another and form sheets; no two B share an anion. All the bonds between cations and anions together form a three-dimensional network.

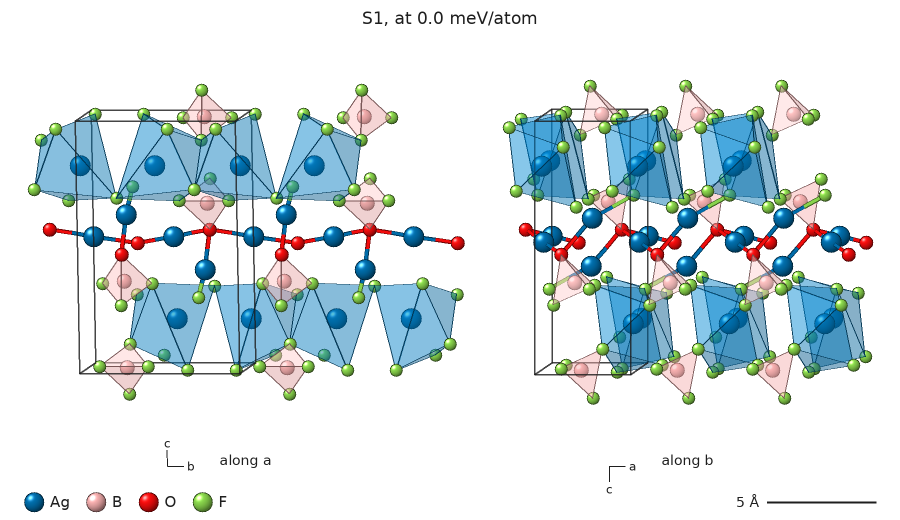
S1, at 0.0 meV/atom, seen along a (left) and along b (right), with its conventional cell outlined. Polyhedra are drawn round Ag and B where four to nine neighbours enclose it.

S2, with 60 atoms in the cell that was calculated:
P21; a 8.900, b 7.445, c 12.481, α 90.0, β 110.5, γ 90.0
Ag 2a 0.120 0.507 0.822
Ag 2a 0.389 0.007 0.182
Ag 2a 0.124 0.036 0.825
Ag 2a 0.384 0.526 0.180
Ag 2a 0.500 0.519 0.500
Ag 2a 0.000 0.020 0.500
Ag 2a 0.225 0.769 0.394
Ag 2a 0.275 0.269 0.606
B 2a 0.255 0.770 0.646
B 2a 0.242 0.269 0.354
B 2a 0.456 0.766 0.994
B 2a 0.973 0.272 0.970
O 2a 0.366 0.269 0.463
O 2a 0.133 0.771 0.536
F 2a 0.306 0.266 0.264
F 2a 0.190 0.771 0.735
F 2a 0.572 0.765 0.104
F 2a 0.135 0.274 0.982
F 2a 0.645 0.424 0.336
F 2a 0.856 0.924 0.664
F 2a 0.360 0.920 0.983
F 2a 0.956 0.271 0.077
F 2a 0.359 0.614 0.982
F 2a 0.101 0.924 0.093
F 2a 0.647 0.115 0.336
F 2a 0.857 0.615 0.663
F 2a 0.395 0.766 0.302
F 2a 0.108 0.270 0.699
F 2a 0.099 0.620 0.093
F 2a 0.475 0.267 0.090
Ag has 2 to 7 O/F at 2.17–2.65 Å (uncounted ones from 2.70); B has 4 O/F at 1.39–1.42 Å.
Volume 12.91 Å³/atom. Energy +0.1 meV/atom.
By those neighbours, the Ag polyhedra share corners and edges with one another and form a three-dimensional network; no two B share an anion. All the bonds between cations and anions together form a three-dimensional network.

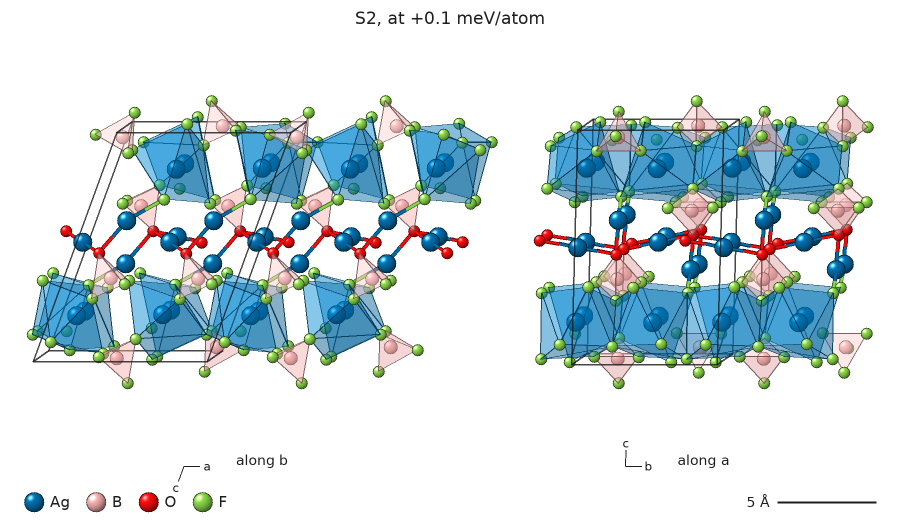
S2, at +0.1 meV/atom, seen along b (left) and along a (right), with its conventional cell outlined. Polyhedra are drawn round Ag and B where four to nine neighbours enclose it.

S3, with 60 atoms in the cell that was calculated:
P21; a 4.462, b 7.451, c 23.345, α 90.0, β 90.5, γ 90.0
Ag 2a 0.390 0.533 0.091
Ag 2a 0.563 0.041 0.412
Ag 2a 0.389 0.014 0.091
Ag 2a 0.564 0.506 0.412
Ag 2a 0.480 0.524 0.251
Ag 2a 0.481 0.024 0.251
Ag 2a 0.035 0.274 0.304
Ag 2a 0.923 0.774 0.199
B 2a 0.848 0.274 0.178
B 2a 0.119 0.774 0.325
B 2a 0.039 0.274 0.985
B 2a 0.066 0.773 0.497
O 2a 0.250 0.774 0.269
O 2a 0.710 0.274 0.233
F 2a 0.340 0.773 0.369
F 2a 0.635 0.274 0.133
F 2a 0.049 0.272 0.448
F 2a 0.871 0.622 0.046
F 2a 0.939 0.619 0.334
F 2a 0.030 0.120 0.170
F 2a 0.870 0.927 0.045
F 2a 0.247 0.621 0.490
F 2a 0.727 0.275 0.988
F 2a 0.247 0.924 0.490
F 2a 0.939 0.928 0.334
F 2a 0.030 0.428 0.170
F 2a 0.472 0.273 0.349
F 2a 0.498 0.773 0.152
F 2a 0.839 0.773 0.456
F 2a 0.165 0.274 0.039
Ag has 2 to 7 O/F at 2.17–2.62 Å (uncounted ones from 2.70); B has 4 O/F at 1.39–1.42 Å.
Volume 12.93 Å³/atom. Energy +0.8 meV/atom.
By those neighbours, the Ag polyhedra share corners and edges with one another and form sheets; no two B share an anion. All the bonds between cations and anions together form a three-dimensional network.

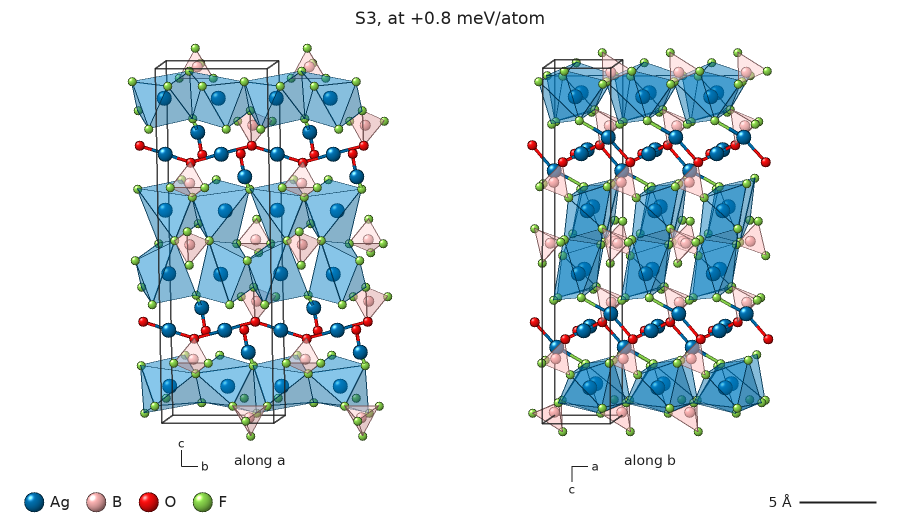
S3, at +0.8 meV/atom, seen along a (left) and along b (right), with its conventional cell outlined. Polyhedra are drawn round Ag and B where four to nine neighbours enclose it.

S4, with 30 atoms in the cell that was calculated:
P21/m; a 4.495, b 7.454, c 11.653, α 90.0, β 91.4, γ 90.0
Ag 4f 0.102 0.009 0.319
Ag 2a 0.000 0.000 0.000
Ag 2e 0.439 0.750 0.895
B 2e 0.637 0.750 0.145
B 2e 0.462 0.750 0.531
O 2e 0.230 0.250 0.964
F 2e 0.147 0.250 0.763
F 4f 0.376 0.902 0.592
F 4f 0.543 0.096 0.838
F 2e 0.772 0.750 0.524
F 2e 0.013 0.750 0.802
F 2e 0.669 0.250 0.578
Ag has 2 or 7 O/F at 2.18–2.63 Å (uncounted ones from 2.71); B has 4 O/F at 1.39–1.42 Å.
Volume 13.01 Å³/atom. Energy +1.6 meV/atom.
By those neighbours, the Ag polyhedra share corners and edges with one another and form sheets; no two B share an anion. All the bonds between cations and anions together form a three-dimensional network.

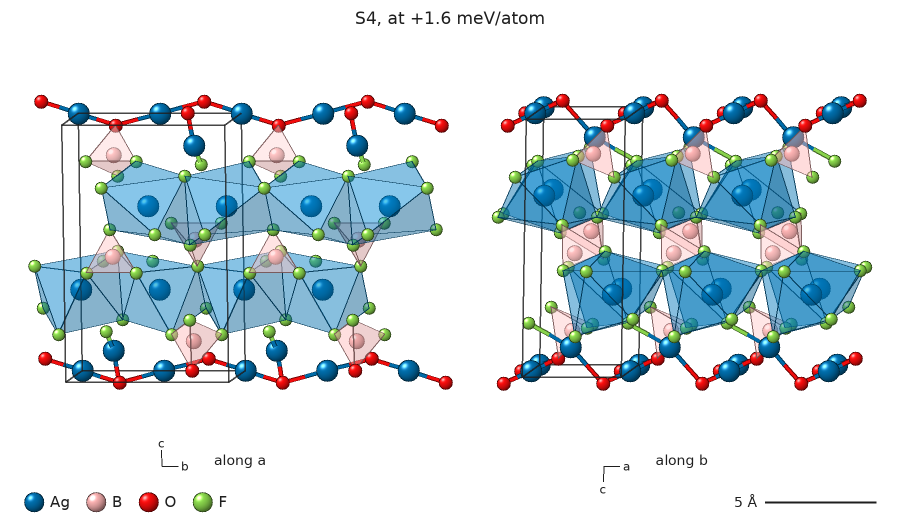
S4, at +1.6 meV/atom, seen along a (left) and along b (right), with its conventional cell outlined. Polyhedra are drawn round Ag and B where four to nine neighbours enclose it.

S5, with 60 atoms in the cell that was calculated:
P1; a 4.463, b 7.425, c 23.650, α 90.0, β 88.5, γ 90.0
Ag 0.670 0.470 0.096
Ag 0.457 0.963 0.413
Ag 0.672 0.991 0.095
Ag 0.457 0.499 0.413
Ag 0.555 0.480 0.254
Ag 0.555 0.981 0.254
Ag 0.997 0.731 0.306
Ag 0.115 0.230 0.203
Ag 0.567 0.463 0.588
Ag 0.357 0.970 0.905
Ag 0.567 0.999 0.588
Ag 0.357 0.490 0.905
Ag 0.468 0.480 0.747
Ag 0.468 0.980 0.747
Ag 0.906 0.730 0.798
Ag 0.027 0.231 0.694
B 0.197 0.731 0.182
B 0.910 0.231 0.327
B 0.929 0.730 0.980
B 0.946 0.231 0.497
B 0.113 0.731 0.674
B 0.828 0.230 0.819
B 0.078 0.731 0.503
B 0.260 0.230 0.020
O 0.783 0.231 0.273
O 0.328 0.731 0.235
O 0.696 0.230 0.765
O 0.239 0.730 0.728
F 0.684 0.231 0.371
F 0.414 0.731 0.137
F 0.968 0.731 0.448
F 0.155 0.384 0.048
F 0.089 0.385 0.336
F 0.015 0.885 0.173
F 0.157 0.076 0.048
F 0.766 0.383 0.491
F 0.242 0.730 0.980
F 0.766 0.079 0.491
F 0.088 0.076 0.336
F 0.015 0.576 0.173
F 0.556 0.731 0.351
F 0.537 0.230 0.155
F 0.177 0.231 0.457
F 0.813 0.730 0.036
F 0.611 0.230 0.864
F 0.338 0.731 0.630
F 0.836 0.884 0.952
F 0.057 0.231 0.552
F 0.010 0.385 0.827
F 0.934 0.886 0.664
F 0.258 0.883 0.510
F 0.835 0.576 0.952
F 0.258 0.579 0.510
F 0.573 0.231 0.021
F 0.010 0.076 0.827
F 0.934 0.576 0.664
F 0.476 0.730 0.844
F 0.468 0.231 0.649
F 0.171 0.230 0.964
F 0.846 0.731 0.544
Ag has 2 to 7 O/F at 2.17–2.66 Å (uncounted ones from 2.69); B has 4 O/F at 1.39–1.42 Å.
Volume 13.06 Å³/atom. Energy +2.1 meV/atom.
By those neighbours, the Ag polyhedra share corners and edges with one another and form sheets; no two B share an anion. All the bonds between cations and anions together form a three-dimensional network.

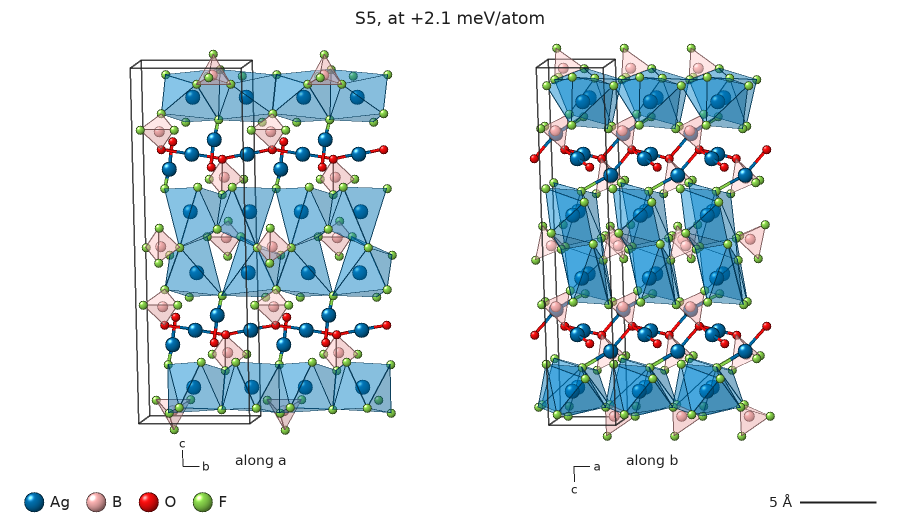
S5, at +2.1 meV/atom, seen along a (left) and along b (right), with its conventional cell outlined. Polyhedra are drawn round Ag and B where four to nine neighbours enclose it.

S6, with 60 atoms in the cell that was calculated:
P1; a 4.435, b 7.463, c 23.817, α 99.0, β 90.4, γ 90.0
Ag 0.617 0.190 0.912
Ag 0.449 0.538 0.589
Ag 0.617 0.676 0.913
Ag 0.448 0.006 0.589
Ag 0.533 0.102 0.749
Ag 0.533 0.602 0.749
Ag 0.970 0.825 0.696
Ag 0.090 0.378 0.802
Ag 0.577 0.950 0.413
Ag 0.408 0.280 0.094
Ag 0.576 0.416 0.414
Ag 0.408 0.766 0.094
Ag 0.496 0.852 0.254
Ag 0.496 0.353 0.254
Ag 0.939 0.576 0.201
Ag 0.051 0.129 0.307
B 0.180 0.888 0.821
B 0.895 0.316 0.677
B 0.986 0.486 0.020
B 0.947 0.229 0.505
B 0.133 0.639 0.327
B 0.866 0.067 0.182
B 0.078 0.725 0.498
B 0.050 0.971 0.988
O 0.764 0.343 0.732
O 0.299 0.860 0.765
O 0.726 0.093 0.236
O 0.265 0.612 0.272
F 0.671 0.294 0.634
F 0.002 0.740 0.832
F 0.960 0.753 0.553
F 0.147 0.803 0.960
F 0.076 0.157 0.668
F 0.735 0.971 0.988
F 0.419 0.908 0.862
F 0.765 0.081 0.511
F 0.301 0.485 0.017
F 0.765 0.383 0.511
F 0.075 0.465 0.668
F 0.003 0.047 0.832
F 0.536 0.802 0.650
F 0.496 0.404 0.854
F 0.173 0.250 0.546
F 0.868 0.459 0.965
F 0.651 0.044 0.136
F 0.952 0.798 0.336
F 0.893 0.349 0.049
F 0.067 0.202 0.450
F 0.048 0.908 0.173
F 0.953 0.489 0.336
F 0.260 0.571 0.492
F 0.893 0.653 0.049
F 0.260 0.874 0.492
F 0.148 0.110 0.960
F 0.049 0.216 0.173
F 0.355 0.661 0.370
F 0.512 0.553 0.154
F 0.489 0.152 0.352
F 0.161 0.998 0.044
F 0.851 0.705 0.457
Ag has 2 to 7 O/F at 2.17–2.71 Å (uncounted ones from 2.70); B has 4 O/F at 1.39–1.42 Å.
Volume 12.97 Å³/atom. Energy +2.3 meV/atom.
By those neighbours, the Ag polyhedra share corners and edges with one another and form sheets; no two B share an anion. All the bonds between cations and anions together form a three-dimensional network.

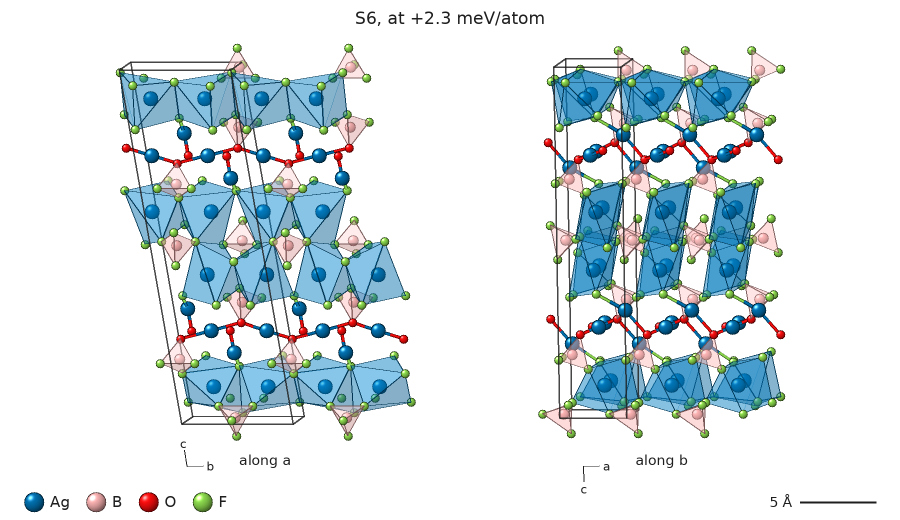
S6, at +2.3 meV/atom, seen along a (left) and along b (right), with its conventional cell outlined. Polyhedra are drawn round Ag and B where four to nine neighbours enclose it.

S7, with 60 atoms in the cell that was calculated:
P-1; a 4.482, b 7.383, c 23.888, α 89.9, β 86.7, γ 89.9
Ag 2i 0.730 0.990 0.098
Ag 2i 0.462 0.481 0.414
Ag 2i 0.734 0.509 0.097
Ag 2i 0.458 0.017 0.414
Ag 2i 0.587 0.998 0.255
Ag 2i 0.587 0.499 0.256
Ag 2i 0.017 0.248 0.308
Ag 2i 0.158 0.749 0.205
B 2i 0.240 0.249 0.184
B 2i 0.931 0.748 0.328
B 2i 0.677 0.250 0.976
B 2i 0.934 0.750 0.497
O 2i 0.816 0.748 0.274
O 2i 0.360 0.249 0.237
F 2i 0.698 0.749 0.371
F 2i 0.466 0.250 0.140
F 2i 0.966 0.250 0.449
F 2i 0.217 0.904 0.053
F 2i 0.108 0.904 0.337
F 2i 0.060 0.404 0.176
F 2i 0.220 0.594 0.052
F 2i 0.756 0.903 0.490
F 2i 0.755 0.597 0.490
F 2i 0.107 0.592 0.337
F 2i 0.062 0.094 0.175
F 2i 0.570 0.248 0.352
F 2i 0.588 0.748 0.158
F 2i 0.171 0.749 0.457
F 2i 0.771 0.249 0.031
F 2i 0.366 0.249 0.977
Ag has 2 to 7 O/F at 2.16–2.67 Å (uncounted ones from 2.67); B has 4 O/F at 1.39–1.42 Å.
Volume 13.15 Å³/atom. Energy +2.3 meV/atom.
By those neighbours, the Ag polyhedra share corners and edges with one another and form sheets; no two B share an anion. All the bonds between cations and anions together form a three-dimensional network.

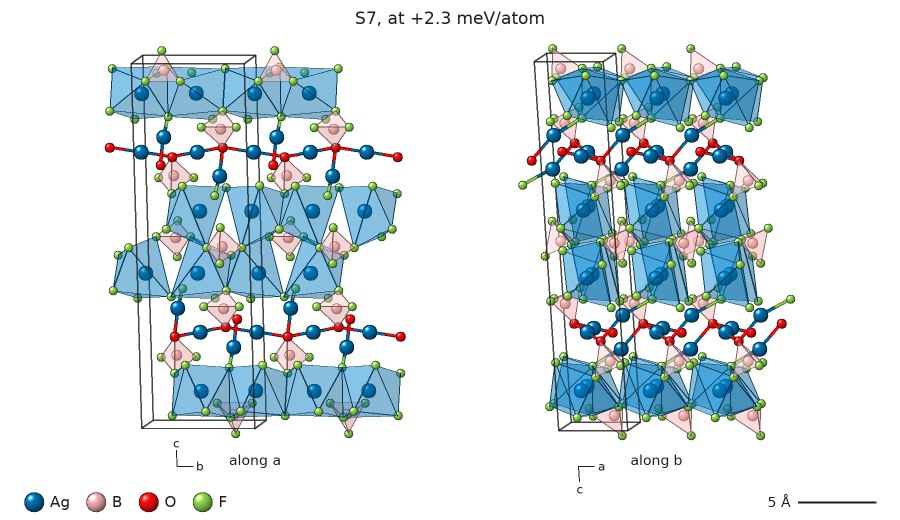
S7, at +2.3 meV/atom, seen along a (left) and along b (right), with its conventional cell outlined. Polyhedra are drawn round Ag and B where four to nine neighbours enclose it.

S8, with 60 atoms in the cell that was calculated:
Cm; a 23.588, b 14.885, c 4.490, α 90.0, β 92.2, γ 90.0
Ag 4b 0.782 0.370 0.116
Ag 4b 0.966 0.121 0.892
Ag 4b 0.283 0.630 0.108
Ag 4b 0.124 0.875 0.993
Ag 4b 0.125 0.625 0.995
Ag 2a 0.572 0.500 0.431
Ag 4b 0.176 0.750 0.558
Ag 4b 0.968 0.619 0.860
Ag 2a 0.074 0.500 0.432
B 2a 0.197 0.500 0.638
B 4b 0.052 0.250 0.350
B 2a 0.391 0.500 0.453
B 4b 0.857 0.250 0.550
B 2a 0.696 0.500 0.640
B 2a 0.893 0.500 0.265
O 4b 0.106 0.249 0.221
O 2a 0.144 0.500 0.769
O 2a 0.642 0.500 0.766
F 4b 0.007 0.252 0.131
F 2a 0.243 0.500 0.856
F 4b 0.420 0.423 0.366
F 4b 0.828 0.173 0.634
F 4b 0.045 0.327 0.533
F 4b 0.205 0.577 0.458
F 2a 0.389 0.500 0.763
F 4b 0.859 0.252 0.239
F 4b 0.828 0.326 0.642
F 4b 0.043 0.173 0.527
F 2a 0.526 0.500 0.999
F 4b 0.222 0.750 0.989
F 4b 0.912 0.250 0.676
F 2a 0.336 0.500 0.324
F 2a 0.741 0.500 0.861
F 4b 0.921 0.423 0.368
F 4b 0.705 0.577 0.460
F 2a 0.893 0.500 0.952
F 2a 0.027 0.500 0.010
F 2a 0.837 0.500 0.349
Ag has 2 or 7 O/F at 2.16–2.65 Å (uncounted ones from 2.70); B has 4 O/F at 1.39–1.42 Å.
Volume 13.13 Å³/atom. Energy +3.1 meV/atom.
By those neighbours, the Ag polyhedra share corners and edges with one another and form sheets; no two B share an anion. All the bonds between cations and anions together form a three-dimensional network.

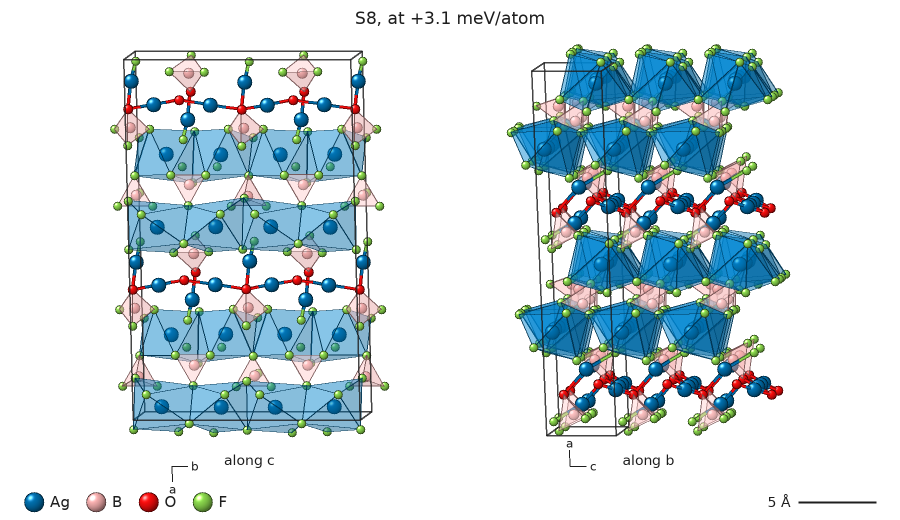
S8, at +3.1 meV/atom, seen along c (left) and along b (right), with its conventional cell outlined. Polyhedra are drawn round Ag and B where four to nine neighbours enclose it.

S9, with 60 atoms in the cell that was calculated:
Cm; a 23.194, b 14.838, c 4.455, α 90.0, β 90.8, γ 90.0
Ag 4b 0.964 0.634 0.062
Ag 4b 0.787 0.382 0.926
Ag 4b 0.971 0.871 0.126
Ag 4b 0.626 0.623 0.983
Ag 2a 0.682 0.500 0.424
Ag 4b 0.071 0.753 0.548
Ag 4b 0.289 0.384 0.928
Ag 4b 0.125 0.626 0.001
Ag 2a 0.179 0.500 0.450
B 2a 0.553 0.500 0.591
B 4b 0.199 0.751 0.368
B 2a 0.382 0.500 0.588
B 4b 0.874 0.249 0.434
B 2a 0.053 0.500 0.630
B 2a 0.878 0.500 0.557
O 4b 0.143 0.753 0.232
O 2a 0.608 0.500 0.724
O 2a 0.108 0.500 0.769
F 4b 0.243 0.749 0.151
F 4b 0.020 0.922 0.670
F 2a 0.823 0.500 0.432
F 4b 0.930 0.748 0.552
F 4b 0.207 0.674 0.552
F 4b 0.027 0.750 0.988
F 2a 0.420 0.500 0.347
F 4b 0.868 0.172 0.258
F 4b 0.391 0.576 0.764
F 4b 0.709 0.329 0.546
F 2a 0.725 0.500 0.985
F 4b 0.833 0.751 0.659
F 2a 0.552 0.500 0.272
F 2a 0.008 0.500 0.845
F 2a 0.325 0.500 0.484
F 4b 0.866 0.324 0.248
F 4b 0.043 0.422 0.449
F 4b 0.885 0.424 0.739
F 2a 0.227 0.500 0.026
F 2a 0.920 0.500 0.336
Ag has 2 to 7 O/F at 2.17–2.77 Å (uncounted ones from 2.67); B has 4 O/F at 1.39–1.43 Å.
Volume 12.78 Å³/atom. Energy +3.1 meV/atom.
By those neighbours, the Ag polyhedra share corners and edges with one another and form a three-dimensional network; no two B share an anion. All the bonds between cations and anions together form a three-dimensional network.

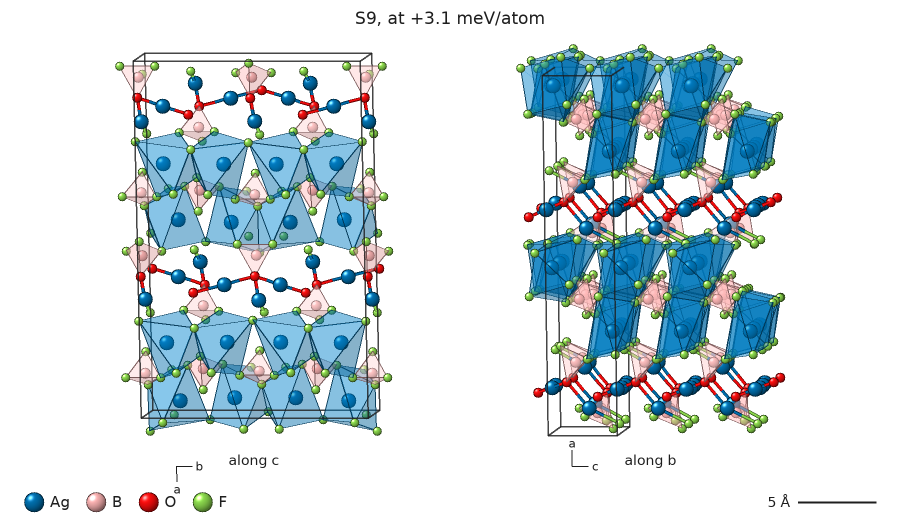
S9, at +3.1 meV/atom, seen along c (left) and along b (right), with its conventional cell outlined. Polyhedra are drawn round Ag and B where four to nine neighbours enclose it.

S10, with 60 atoms in the cell that was calculated:
P1; a 4.538, b 7.401, c 23.440, α 89.3, β 86.2, γ 89.8
Ag 0.790 0.725 0.162
Ag 0.185 0.241 0.351
Ag 0.886 0.246 0.148
Ag 0.280 0.762 0.337
Ag 0.979 0.736 0.998
Ag 0.981 0.237 0.998
Ag 0.661 0.997 0.449
Ag 0.410 0.490 0.051
Ag 0.954 0.738 0.659
Ag 0.116 0.233 0.839
Ag 0.955 0.256 0.661
Ag 0.117 0.752 0.840
Ag 0.093 0.752 0.501
Ag 0.091 0.251 0.501
Ag 0.553 0.989 0.946
Ag 0.518 0.499 0.553
B 0.325 0.982 0.071
B 0.747 0.505 0.429
B 0.813 0.992 0.272
B 0.258 0.494 0.227
B 0.440 0.000 0.573
B 0.631 0.488 0.926
B 0.571 0.994 0.766
B 0.500 0.496 0.734
O 0.865 0.501 0.483
O 0.207 0.987 0.016
O 0.752 0.485 0.980
O 0.319 0.003 0.519
F 0.971 0.520 0.384
F 0.101 0.967 0.116
F 0.772 0.811 0.290
F 0.957 0.455 0.231
F 0.555 0.655 0.422
F 0.486 0.141 0.081
F 0.113 0.031 0.269
F 0.401 0.383 0.187
F 0.298 0.676 0.210
F 0.669 0.104 0.313
F 0.586 0.346 0.418
F 0.517 0.833 0.077
F 0.094 0.976 0.403
F 0.977 0.510 0.096
F 0.369 0.471 0.281
F 0.702 0.016 0.218
F 0.854 0.491 0.880
F 0.217 0.998 0.619
F 0.647 0.839 0.796
F 0.423 0.344 0.704
F 0.454 0.644 0.918
F 0.619 0.153 0.582
F 0.265 0.995 0.762
F 0.805 0.496 0.738
F 0.422 0.651 0.703
F 0.648 0.147 0.796
F 0.453 0.335 0.917
F 0.617 0.844 0.581
F 0.987 0.991 0.900
F 0.085 0.497 0.599
F 0.356 0.494 0.788
F 0.715 0.995 0.712
Ag has 2 or 7 O/F at 2.16–2.77 Å (uncounted ones from 2.67); B has 4 O/F at 1.39–1.42 Å.
Volume 13.09 Å³/atom. Energy +3.1 meV/atom.
By those neighbours, the Ag polyhedra share corners and edges with one another and form sheets; no two B share an anion. All the bonds between cations and anions together form a three-dimensional network.

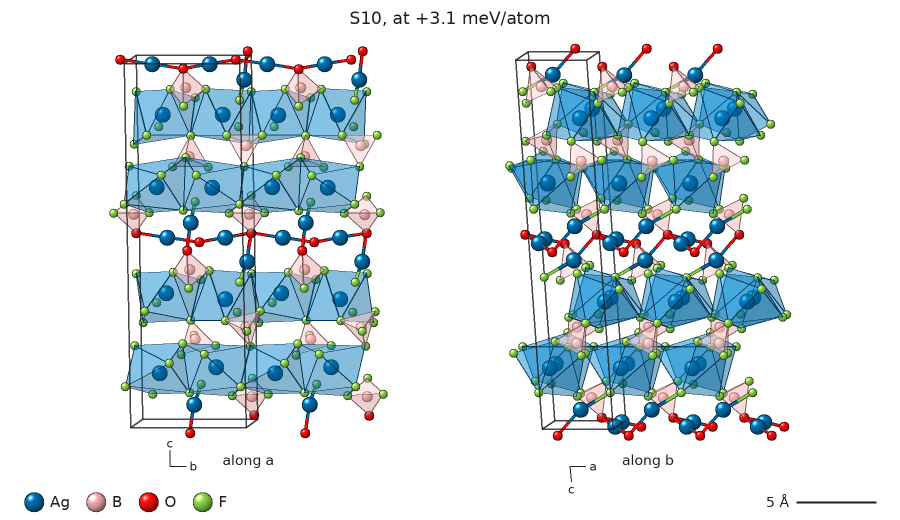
S10, at +3.1 meV/atom, seen along a (left) and along b (right), with its conventional cell outlined. Polyhedra are drawn round Ag and B where four to nine neighbours enclose it.

S11, with 60 atoms in the cell that was calculated:
P1; a 4.449, b 7.418, c 23.226, α 90.0, β 90.9, γ 90.1
Ag 0.873 0.993 0.907
Ag 0.075 0.487 0.589
Ag 0.874 0.510 0.907
Ag 0.077 0.015 0.589
Ag 0.013 0.001 0.752
Ag 0.013 0.500 0.752
Ag 0.576 0.251 0.696
Ag 0.448 0.751 0.808
Ag 0.930 0.985 0.411
Ag 0.058 0.484 0.087
Ag 0.931 0.520 0.411
Ag 0.060 0.019 0.087
Ag 0.993 0.002 0.249
Ag 0.993 0.502 0.249
Ag 0.542 0.252 0.196
Ag 0.444 0.752 0.302
B 0.405 0.251 0.824
B 0.631 0.751 0.680
B 0.408 0.252 0.995
B 0.569 0.752 0.503
B 0.365 0.252 0.323
B 0.621 0.752 0.175
B 0.438 0.252 0.497
B 0.552 0.752 0.001
O 0.765 0.751 0.735
O 0.272 0.251 0.768
O 0.760 0.752 0.230
O 0.227 0.252 0.268
F 0.850 0.751 0.636
F 0.327 0.407 0.856
F 0.563 0.252 0.553
F 0.437 0.752 0.945
F 0.450 0.906 0.670
F 0.725 0.251 0.825
F 0.231 0.404 0.986
F 0.751 0.904 0.510
F 0.231 0.099 0.986
F 0.752 0.600 0.510
F 0.449 0.596 0.670
F 0.326 0.096 0.857
F 0.008 0.251 0.651
F 0.999 0.751 0.850
F 0.348 0.751 0.545
F 0.648 0.252 0.957
F 0.837 0.752 0.130
F 0.150 0.252 0.368
F 0.515 0.252 0.052
F 0.443 0.752 0.448
F 0.440 0.907 0.166
F 0.547 0.408 0.333
F 0.255 0.404 0.491
F 0.732 0.905 0.009
F 0.255 0.100 0.491
F 0.732 0.599 0.009
F 0.439 0.597 0.166
F 0.547 0.097 0.333
F 0.972 0.252 0.150
F 0.013 0.753 0.348
F 0.323 0.751 0.042
F 0.659 0.252 0.456
Ag has 2 to 6 O/F at 2.17–2.62 Å (uncounted ones from 2.62); B has 4 O/F at 1.39–1.43 Å.
Volume 12.78 Å³/atom. Energy +3.2 meV/atom.
By those neighbours, the Ag polyhedra share corners and edges with one another and form sheets; no two B share an anion. All the bonds between cations and anions together form a three-dimensional network.

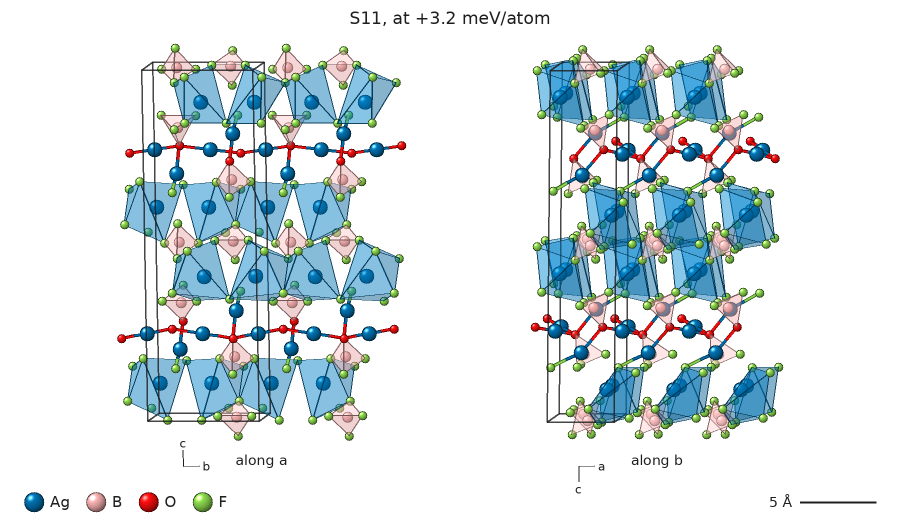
S11, at +3.2 meV/atom, seen along a (left) and along b (right), with its conventional cell outlined. Polyhedra are drawn round Ag and B where four to nine neighbours enclose it.

S12, with 60 atoms in the cell that was calculated:
P1; a 4.451, b 7.402, c 24.209, α 98.8, β 91.5, γ 90.0
Ag 0.665 0.185 0.907
Ag 0.449 0.537 0.588
Ag 0.663 0.675 0.907
Ag 0.448 0.004 0.588
Ag 0.550 0.098 0.746
Ag 0.550 0.599 0.746
Ag 0.982 0.823 0.693
Ag 0.117 0.375 0.798
Ag 0.556 0.952 0.415
Ag 0.346 0.287 0.100
Ag 0.556 0.416 0.415
Ag 0.346 0.769 0.100
Ag 0.457 0.855 0.257
Ag 0.457 0.356 0.257
Ag 0.895 0.581 0.206
Ag 0.017 0.131 0.309
B 0.193 0.884 0.817
B 0.906 0.314 0.675
B 0.918 0.491 0.026
B 0.937 0.229 0.505
B 0.101 0.642 0.330
B 0.820 0.070 0.186
B 0.068 0.726 0.499
B 0.253 0.968 0.982
O 0.783 0.341 0.729
O 0.313 0.857 0.762
O 0.687 0.097 0.239
O 0.226 0.615 0.276
F 0.676 0.293 0.633
F 0.015 0.734 0.827
F 0.957 0.753 0.553
F 0.137 0.800 0.956
F 0.084 0.154 0.666
F 0.138 0.111 0.956
F 0.426 0.906 0.858
F 0.756 0.079 0.511
F 0.231 0.490 0.025
F 0.756 0.385 0.511
F 0.084 0.464 0.666
F 0.013 0.044 0.826
F 0.542 0.801 0.649
F 0.522 0.401 0.850
F 0.167 0.249 0.545
F 0.796 0.463 0.972
F 0.603 0.048 0.141
F 0.922 0.802 0.339
F 0.827 0.351 0.055
F 0.051 0.202 0.451
F 0.002 0.911 0.178
F 0.922 0.491 0.339
F 0.249 0.570 0.492
F 0.827 0.659 0.055
F 0.249 0.875 0.492
F 0.565 0.965 0.976
F 0.002 0.221 0.178
F 0.327 0.663 0.373
F 0.462 0.558 0.161
F 0.459 0.153 0.354
F 0.189 0.997 0.039
F 0.837 0.706 0.459
Ag has 2 to 7 O/F at 2.17–2.76 Å (uncounted ones from 2.68); B has 4 O/F at 1.39–1.42 Å.
Volume 13.13 Å³/atom. Energy +3.2 meV/atom.
By those neighbours, the Ag polyhedra share corners and edges with one another and form sheets; no two B share an anion. All the bonds between cations and anions together form a three-dimensional network.

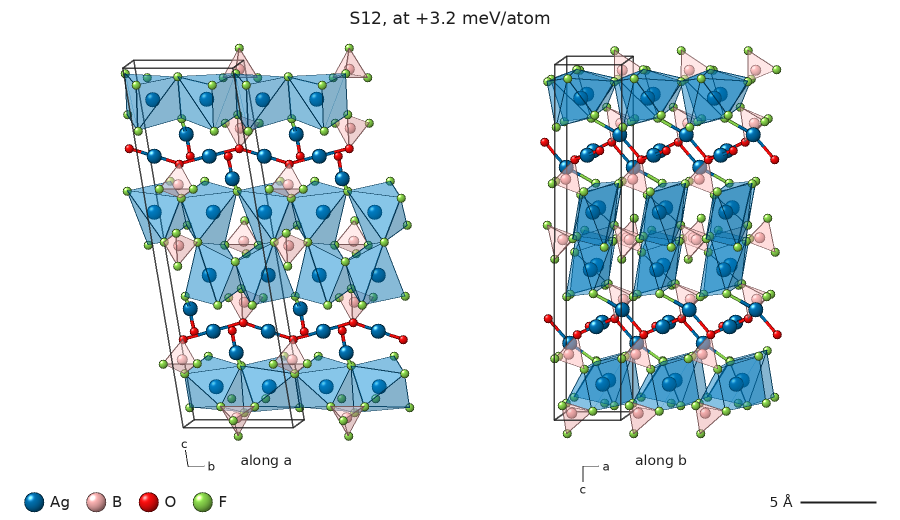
S12, at +3.2 meV/atom, seen along a (left) and along b (right), with its conventional cell outlined. Polyhedra are drawn round Ag and B where four to nine neighbours enclose it.

S13, with 60 atoms in the cell that was calculated:
P1; a 4.484, b 7.416, c 23.208, α 90.0, β 90.0, γ 90.0
Ag 0.612 0.469 0.091
Ag 0.449 0.961 0.414
Ag 0.611 0.986 0.091
Ag 0.447 0.494 0.414
Ag 0.529 0.477 0.252
Ag 0.529 0.977 0.252
Ag 0.977 0.727 0.306
Ag 0.085 0.227 0.200
Ag 0.622 0.471 0.593
Ag 0.390 0.973 0.909
Ag 0.623 0.985 0.593
Ag 0.391 0.483 0.909
Ag 0.471 0.478 0.747
Ag 0.472 0.977 0.747
Ag 0.901 0.728 0.803
Ag 0.041 0.228 0.691
B 0.156 0.727 0.179
B 0.894 0.227 0.326
B 0.961 0.728 0.984
B 0.949 0.228 0.499
B 0.085 0.728 0.676
B 0.854 0.228 0.818
B 0.095 0.728 0.505
B 0.037 0.228 0.016
O 0.762 0.227 0.270
O 0.296 0.727 0.234
O 0.720 0.228 0.763
O 0.213 0.728 0.731
F 0.676 0.228 0.370
F 0.974 0.882 0.170
F 0.997 0.728 0.448
F 0.128 0.381 0.046
F 0.074 0.382 0.335
F 0.727 0.228 0.012
F 0.366 0.728 0.133
F 0.771 0.381 0.491
F 0.272 0.728 0.988
F 0.771 0.075 0.491
F 0.074 0.072 0.335
F 0.974 0.572 0.170
F 0.544 0.728 0.351
F 0.505 0.227 0.152
F 0.181 0.228 0.459
F 0.835 0.728 0.039
F 0.638 0.228 0.864
F 0.165 0.572 0.643
F 0.872 0.881 0.953
F 0.054 0.229 0.556
F 0.035 0.382 0.828
F 0.166 0.883 0.643
F 0.270 0.881 0.515
F 0.873 0.575 0.953
F 0.270 0.576 0.515
F 0.127 0.075 0.046
F 0.035 0.073 0.828
F 0.767 0.728 0.675
F 0.479 0.728 0.849
F 0.489 0.228 0.650
F 0.162 0.228 0.961
F 0.852 0.728 0.543
Ag has 2 to 7 O/F at 2.17–2.63 Å (uncounted ones from 2.65); B has 4 O/F at 1.39–1.43 Å.
Volume 12.86 Å³/atom. Energy +3.9 meV/atom.
By those neighbours, the Ag polyhedra share corners and edges with one another and form sheets; no two B share an anion. All the bonds between cations and anions together form a three-dimensional network.

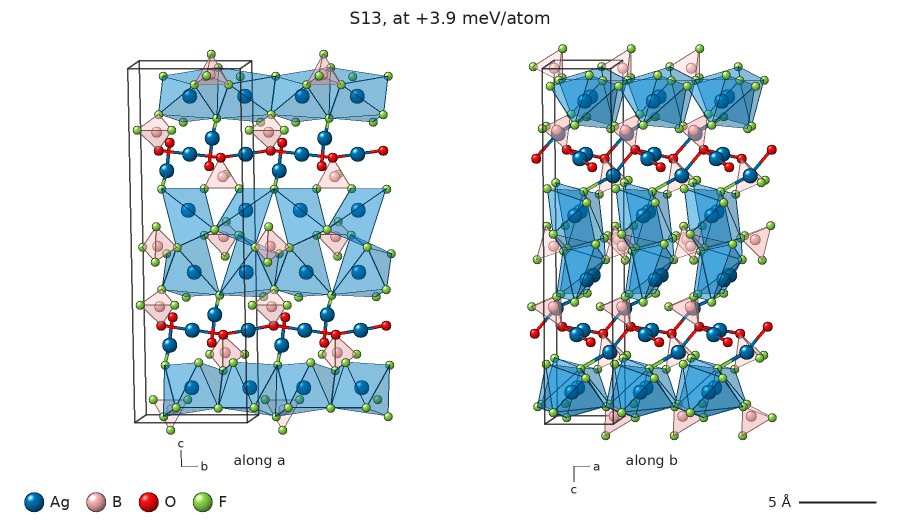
S13, at +3.9 meV/atom, seen along a (left) and along b (right), with its conventional cell outlined. Polyhedra are drawn round Ag and B where four to nine neighbours enclose it.

S14, with 30 atoms in the cell that was calculated:
P1; a 4.498, b 7.399, c 11.994, α 90.0, β 93.5, γ 90.0
Ag 0.131 0.010 0.313
Ag 0.849 0.510 0.688
Ag 0.132 0.489 0.313
Ag 0.850 0.988 0.689
Ag 0.993 0.999 0.001
Ag 0.993 0.499 0.001
Ag 0.425 0.749 0.901
Ag 0.563 0.249 0.102
B 0.646 0.749 0.144
B 0.339 0.249 0.858
B 0.249 0.750 0.540
B 0.575 0.250 0.461
O 0.219 0.249 0.964
O 0.768 0.749 0.038
F 0.114 0.249 0.769
F 0.870 0.749 0.233
F 0.358 0.904 0.595
F 0.663 0.404 0.405
F 0.517 0.094 0.841
F 0.467 0.594 0.160
F 0.938 0.750 0.541
F 0.264 0.250 0.461
F 0.662 0.096 0.404
F 0.357 0.595 0.595
F 0.518 0.404 0.841
F 0.467 0.904 0.160
F 0.996 0.749 0.807
F 0.000 0.250 0.192
F 0.700 0.249 0.570
F 0.328 0.750 0.429
Ag has 2 or 7 O/F at 2.17–2.68 Å (uncounted ones from 2.69); B has 4 O/F at 1.39–1.42 Å.
Volume 13.28 Å³/atom. Energy +4.1 meV/atom.
By those neighbours, the Ag polyhedra share corners and edges with one another and form sheets; no two B share an anion. All the bonds between cations and anions together form a three-dimensional network.

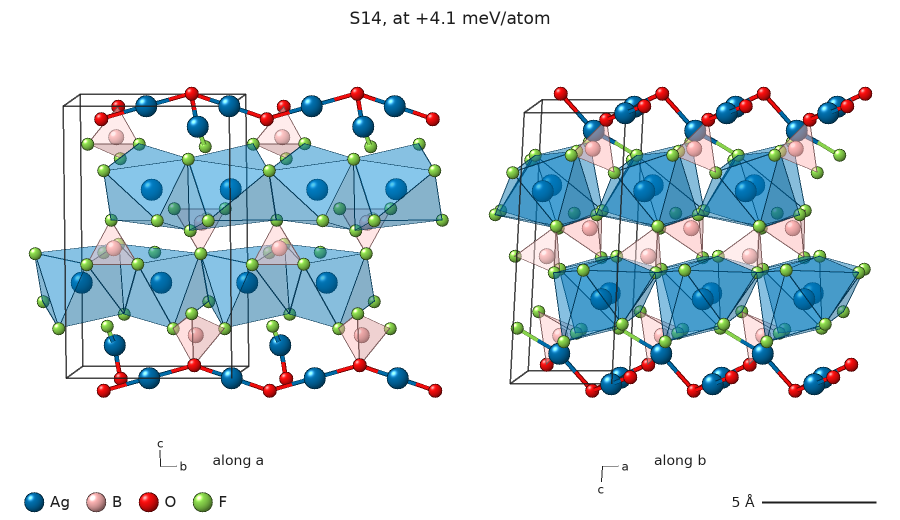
S14, at +4.1 meV/atom, seen along a (left) and along b (right), with its conventional cell outlined. Polyhedra are drawn round Ag and B where four to nine neighbours enclose it.

S15, with 30 atoms in the cell that was calculated:
P21/m; a 4.537, b 7.288, c 12.328, α 90.0, β 97.5, γ 90.0
Ag 4f 0.793 0.990 0.191
Ag 2c 0.000 0.500 0.500
Ag 2e 0.594 0.250 0.599
B 2e 0.321 0.250 0.360
B 2e 0.179 0.750 0.048
O 2e 0.773 0.750 0.535
F 2e 0.923 0.750 0.725
F 2e 0.962 0.750 0.309
F 2e 0.253 0.750 0.942
F 4f 0.505 0.593 0.658
F 4f 0.707 0.407 0.896
F 2e 0.871 0.750 0.045
Ag has 2 or 7 O/F at 2.16–2.70 Å (uncounted ones from 2.65); B has 4 O/F at 1.39–1.42 Å.
Volume 13.47 Å³/atom. Energy +4.3 meV/atom.
By those neighbours, the Ag polyhedra share corners and edges with one another and form sheets; no two B share an anion. All the bonds between cations and anions together form a three-dimensional network.

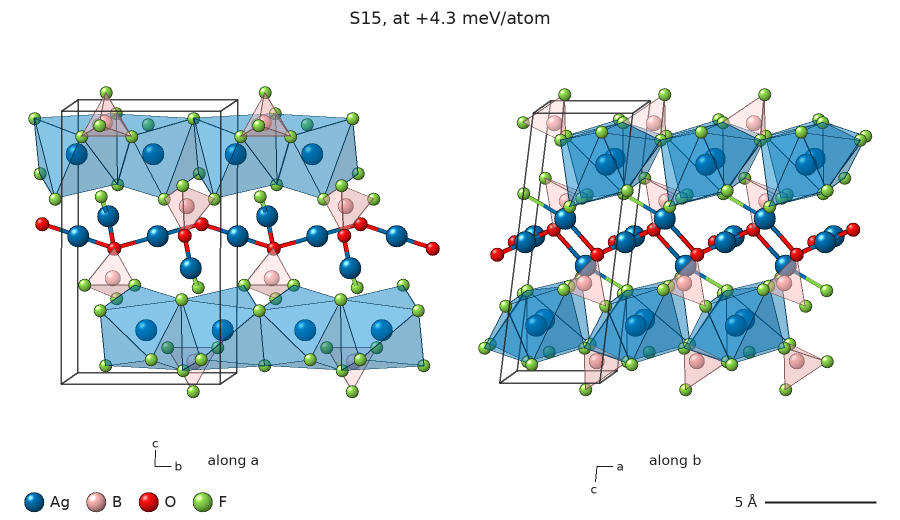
S15, at +4.3 meV/atom, seen along a (left) and along b (right), with its conventional cell outlined. Polyhedra are drawn round Ag and B where four to nine neighbours enclose it.

S16, with 30 atoms in the cell that was calculated:
P1; a 4.558, b 7.319, c 12.095, α 89.2, β 83.2, γ 89.7
Ag 0.148 0.996 0.693
Ag 0.768 0.491 0.313
Ag 0.214 0.516 0.675
Ag 0.834 0.012 0.295
Ag 0.991 0.003 0.994
Ag 0.991 0.503 0.994
Ag 0.404 0.255 0.095
Ag 0.578 0.751 0.893
B 0.664 0.256 0.853
B 0.318 0.750 0.136
B 0.197 0.257 0.447
B 0.785 0.752 0.542
O 0.217 0.755 0.030
O 0.765 0.251 0.959
F 0.081 0.739 0.223
F 0.900 0.268 0.765
F 0.338 0.127 0.376
F 0.712 0.577 0.584
F 0.480 0.909 0.157
F 0.477 0.409 0.839
F 0.893 0.234 0.451
F 0.090 0.775 0.537
F 0.646 0.883 0.612
F 0.269 0.433 0.405
F 0.503 0.597 0.150
F 0.502 0.097 0.832
F 0.963 0.269 0.186
F 0.019 0.738 0.802
F 0.700 0.768 0.435
F 0.282 0.240 0.554
Ag has 2 or 7 O/F at 2.15–2.74 Å (uncounted ones from 2.65); B has 4 O/F at 1.39–1.42 Å.
Volume 13.36 Å³/atom. Energy +4.5 meV/atom.
By those neighbours, the Ag polyhedra share corners and edges with one another and form sheets; no two B share an anion. All the bonds between cations and anions together form a three-dimensional network.

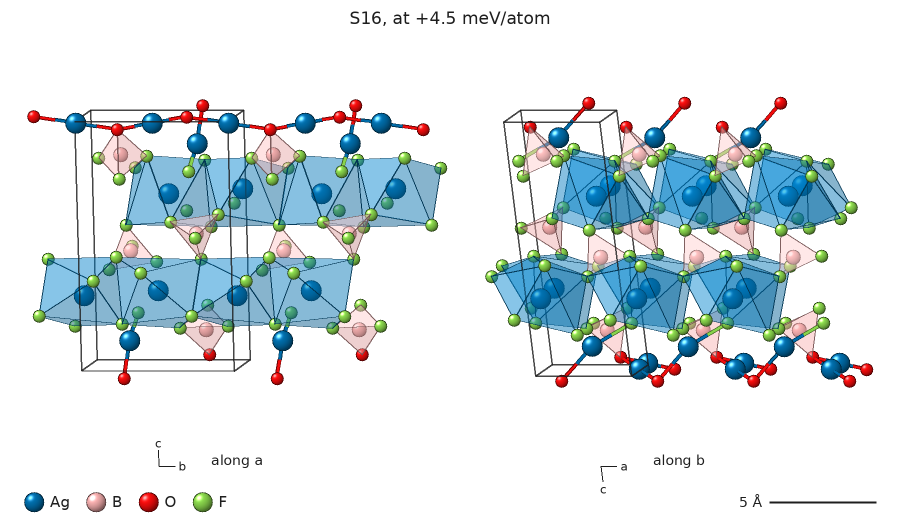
S16, at +4.5 meV/atom, seen along a (left) and along b (right), with its conventional cell outlined. Polyhedra are drawn round Ag and B where four to nine neighbours enclose it.

S17, with 60 atoms in the cell that was calculated:
P1; a 4.442, b 7.466, c 23.704, α 90.0, β 88.9, γ 89.9
Ag 0.066 0.743 0.660
Ag 0.263 0.243 0.340
Ag 0.066 0.253 0.660
Ag 0.263 0.756 0.340
Ag 0.167 0.748 0.501
Ag 0.166 0.249 0.501
Ag 0.725 0.500 0.948
Ag 0.595 0.000 0.054
Ag 0.065 0.245 0.160
Ag 0.261 0.743 0.840
Ag 0.065 0.755 0.160
Ag 0.259 0.256 0.839
Ag 0.164 0.250 0.001
Ag 0.164 0.751 0.001
Ag 0.728 0.999 0.448
Ag 0.597 0.498 0.554
B 0.529 0.500 0.072
B 0.816 0.000 0.930
B 0.698 0.998 0.764
B 0.638 0.000 0.233
B 0.530 0.998 0.572
B 0.817 0.499 0.430
B 0.700 0.500 0.264
B 0.638 0.498 0.733
O 0.929 0.000 0.986
O 0.396 0.500 0.017
O 0.931 0.499 0.486
O 0.398 0.999 0.518
F 0.058 0.000 0.890
F 0.307 0.500 0.116
F 0.794 0.845 0.792
F 0.546 0.848 0.204
F 0.641 0.653 0.419
F 0.711 0.152 0.580
F 0.386 0.500 0.264
F 0.951 0.498 0.736
F 0.546 0.152 0.204
F 0.793 0.152 0.792
F 0.641 0.346 0.419
F 0.712 0.845 0.580
F 0.135 0.500 0.897
F 0.171 0.498 0.601
F 0.515 0.000 0.288
F 0.813 0.998 0.709
F 0.060 0.500 0.390
F 0.309 0.998 0.616
F 0.796 0.346 0.292
F 0.546 0.346 0.704
F 0.640 0.154 0.919
F 0.709 0.653 0.080
F 0.383 0.998 0.764
F 0.951 0.000 0.235
F 0.547 0.651 0.704
F 0.796 0.653 0.292
F 0.639 0.847 0.919
F 0.710 0.346 0.080
F 0.137 0.000 0.397
F 0.170 0.000 0.101
F 0.515 0.499 0.788
F 0.814 0.500 0.209
Ag has 2 or 7 O/F at 2.17–2.72 Å (uncounted ones from 2.71); B has 4 O/F at 1.39–1.42 Å.
Volume 13.10 Å³/atom. Energy +4.6 meV/atom.
By those neighbours, the Ag polyhedra share corners and edges with one another and form sheets; no two B share an anion. All the bonds between cations and anions together form a three-dimensional network.

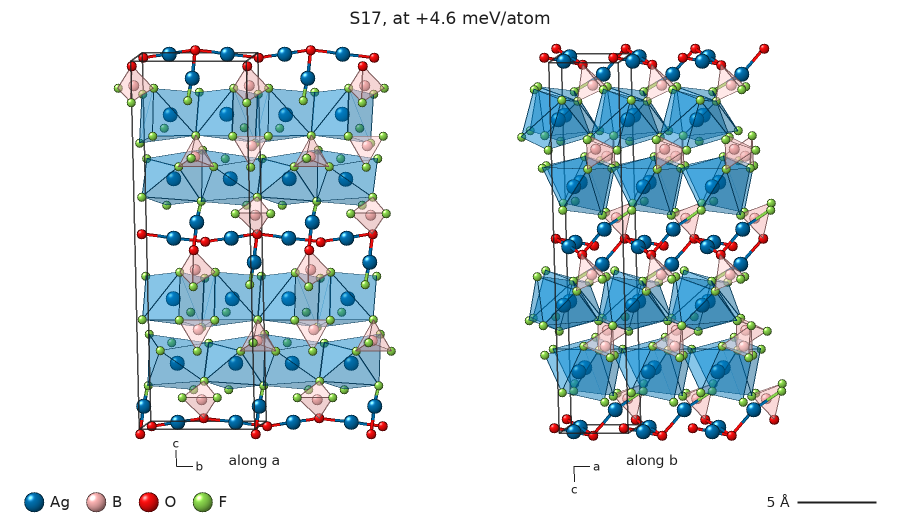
S17, at +4.6 meV/atom, seen along a (left) and along b (right), with its conventional cell outlined. Polyhedra are drawn round Ag and B where four to nine neighbours enclose it.

S18, with 60 atoms in the cell that was calculated:
P21/c; a 12.601, b 7.376, c 8.723, α 90.0, β 105.4, γ 90.0
Ag 4e 0.833 0.456 0.434
Ag 4e 0.806 0.990 0.372
Ag 4e 0.498 0.504 0.741
Ag 4e 0.396 0.757 0.431
B 4e 0.643 0.737 0.123
B 4e 0.970 0.706 0.224
O 4e 0.465 0.240 0.355
F 4e 0.276 0.204 0.232
F 4e 0.077 0.727 0.212
F 4e 0.329 0.405 0.436
F 4e 0.908 0.863 0.173
F 4e 0.027 0.175 0.116
F 4e 0.080 0.060 0.367
F 4e 0.344 0.098 0.483
F 4e 0.303 0.751 0.179
Ag has 2 or 6 O/F at 2.16–2.72 Å (uncounted ones from 2.67); B has 4 O/F at 1.39–1.42 Å.
Volume 13.03 Å³/atom. Energy +4.7 meV/atom.

S19, with 60 atoms in the cell that was calculated:
P1; a 7.397, b 9.010, c 12.409, α 111.2, β 90.0, γ 90.0
Ag 0.008 0.288 0.169
Ag 0.519 0.204 0.818
Ag 0.540 0.285 0.169
Ag 0.031 0.206 0.817
Ag 0.024 0.998 0.490
Ag 0.523 0.504 0.502
Ag 0.274 0.836 0.609
Ag 0.774 0.658 0.387
Ag 0.026 0.793 0.193
Ag 0.509 0.696 0.825
Ag 0.524 0.792 0.195
Ag 0.037 0.696 0.823
Ag 0.024 0.503 0.502
Ag 0.524 0.999 0.491
Ag 0.274 0.332 0.606
Ag 0.774 0.174 0.387
B 0.273 0.618 0.355
B 0.774 0.885 0.638
B 0.275 0.464 0.004
B 0.773 0.991 0.028
B 0.274 0.127 0.350
B 0.773 0.387 0.645
B 0.272 0.994 0.964
B 0.775 0.542 0.001
O 0.774 0.893 0.525
O 0.273 0.603 0.464
O 0.773 0.403 0.536
O 0.273 0.106 0.457
F 0.775 0.041 0.725
F 0.426 0.545 0.287
F 0.276 0.470 0.893
F 0.772 0.140 0.014
F 0.929 0.306 0.662
F 0.429 0.213 0.336
F 0.428 0.380 0.017
F 0.774 0.870 0.920
F 0.122 0.381 0.016
F 0.426 0.001 0.900
F 0.618 0.305 0.662
F 0.119 0.212 0.335
F 0.275 0.098 0.695
F 0.774 0.399 0.300
F 0.120 0.002 0.899
F 0.775 0.390 0.917
F 0.773 0.538 0.738
F 0.275 0.982 0.252
F 0.271 0.849 0.979
F 0.776 0.536 0.112
F 0.929 0.806 0.658
F 0.278 0.778 0.361
F 0.272 0.120 0.069
F 0.929 0.625 0.989
F 0.927 0.983 0.091
F 0.621 0.625 0.990
F 0.619 0.807 0.658
F 0.115 0.552 0.289
F 0.274 0.593 0.699
F 0.775 0.911 0.298
F 0.275 0.616 0.089
F 0.620 0.982 0.090
Ag has 2 to 7 O/F at 2.17–2.73 Å (uncounted ones from 2.62); B has 4 O/F at 1.39–1.43 Å.
Volume 12.85 Å³/atom. Energy +4.8 meV/atom.

S20, with 30 atoms in the cell that was calculated:
P-1; a 4.759, b 8.763, c 9.559, α 86.4, β 90.0, γ 74.3
Ag 2i 0.954 0.667 0.880
Ag 2i 0.734 0.988 0.126
Ag 2i 0.880 0.666 0.380
Ag 2i 0.777 0.988 0.626
B 2i 0.534 0.373 0.826
B 2i 0.593 0.372 0.326
O 2i 0.324 0.501 0.750
F 2i 0.610 0.711 0.083
F 2i 0.541 0.263 0.233
F 2i 0.808 0.941 0.882
F 2i 0.307 0.736 0.268
F 2i 0.263 0.574 0.098
F 2i 0.663 0.574 0.598
F 2i 0.751 0.940 0.382
F 2i 0.179 0.712 0.583
Ag has 6 O/F at 2.31–2.71 Å; B has 4 O/F at 1.40–1.44 Å.
Volume 12.77 Å³/atom. Energy +4.9 meV/atom.

S21, with 60 atoms in the cell that was calculated:
P21; a 8.738, b 7.369, c 12.199, α 90.0, β 94.9, γ 90.0
Ag 2a 0.780 0.510 0.307
Ag 2a 0.766 0.958 0.668
Ag 2a 0.734 0.043 0.332
Ag 2a 0.720 0.492 0.693
Ag 2a 0.750 0.500 0.000
Ag 2a 0.750 0.001 0.000
Ag 2a 0.516 0.754 0.896
Ag 2a 0.984 0.247 0.104
B 2a 0.949 0.760 0.143
B 2a 0.551 0.241 0.857
B 2a 0.510 0.708 0.469
B 2a 0.990 0.293 0.531
O 2a 0.627 0.247 0.965
O 2a 0.873 0.754 0.035
F 2a 0.656 0.208 0.777
F 2a 0.844 0.793 0.223
F 2a 0.577 0.729 0.577
F 2a 0.923 0.273 0.423
F 2a 0.940 0.400 0.844
F 2a 0.523 0.908 0.171
F 2a 0.532 0.865 0.408
F 2a 0.647 0.178 0.528
F 2a 0.853 0.823 0.472
F 2a 0.968 0.136 0.592
F 2a 0.977 0.093 0.829
F 2a 0.560 0.600 0.156
F 2a 0.722 0.751 0.803
F 2a 0.778 0.250 0.197
F 2a 0.924 0.440 0.581
F 2a 0.577 0.561 0.420
Ag has 2 to 7 O/F at 2.13–2.76 Å (uncounted ones from 2.69); B has 4 O/F at 1.39–1.42 Å.
Volume 13.04 Å³/atom. Energy +5.0 meV/atom.

S22, with 60 atoms in the cell that was calculated:
Cm; a 23.502, b 14.989, c 4.431, α 90.0, β 90.7, γ 90.0
Ag 4b 0.211 0.366 0.946
Ag 4b 0.034 0.618 0.114
Ag 4b 0.714 0.629 0.886
Ag 4b 0.876 0.374 0.002
Ag 2a 0.929 0.500 0.566
Ag 4b 0.820 0.750 0.449
Ag 4b 0.033 0.118 0.088
Ag 4b 0.372 0.375 0.007
Ag 2a 0.424 0.500 0.562
B 2a 0.805 0.500 0.347
B 4b 0.946 0.752 0.645
B 2a 0.640 0.500 0.304
B 4b 0.118 0.748 0.606
B 2a 0.299 0.500 0.373
B 2a 0.127 0.500 0.451
O 4b 0.891 0.752 0.776
O 2a 0.861 0.500 0.229
O 2a 0.354 0.500 0.236
F 4b 0.990 0.750 0.869
F 2a 0.764 0.500 0.109
F 2a 0.071 0.500 0.560
F 4b 0.174 0.256 0.501
F 4b 0.956 0.829 0.469
F 4b 0.794 0.577 0.525
F 4b 0.669 0.576 0.399
F 4b 0.113 0.822 0.796
F 2a 0.638 0.500 0.988
F 4b 0.107 0.671 0.773
F 4b 0.955 0.676 0.460
F 2a 0.975 0.500 0.995
F 4b 0.773 0.749 0.022
F 4b 0.079 0.755 0.368
F 2a 0.255 0.500 0.152
F 2a 0.584 0.500 0.410
F 4b 0.291 0.577 0.554
F 4b 0.134 0.576 0.271
F 2a 0.475 0.500 0.973
F 2a 0.167 0.500 0.685
Ag has 2 to 8 O/F at 2.17–2.72 Å (uncounted ones from 2.69); B has 4 O/F at 1.39–1.43 Å.
Volume 13.01 Å³/atom. Energy +5.0 meV/atom.

S23, with 60 atoms in the cell that was calculated:
P1; a 4.485, b 7.382, c 23.566, α 90.0, β 88.8, γ 89.9
Ag 0.325 0.464 0.904
Ag 0.537 0.957 0.585
Ag 0.326 0.984 0.904
Ag 0.535 0.492 0.585
Ag 0.437 0.475 0.745
Ag 0.437 0.975 0.745
Ag 0.995 0.725 0.692
Ag 0.877 0.225 0.796
Ag 0.385 0.465 0.409
Ag 0.654 0.967 0.096
Ag 0.383 0.981 0.408
Ag 0.655 0.479 0.096
Ag 0.551 0.473 0.256
Ag 0.551 0.971 0.256
Ag 0.126 0.722 0.201
Ag 0.976 0.222 0.311
B 0.799 0.724 0.818
B 0.080 0.225 0.672
B 0.083 0.724 0.022
B 0.046 0.224 0.501
B 0.931 0.722 0.327
B 0.177 0.222 0.185
B 0.900 0.724 0.495
B 0.741 0.224 0.980
O 0.206 0.225 0.727
O 0.667 0.725 0.764
O 0.304 0.222 0.240
O 0.809 0.722 0.272
F 0.304 0.225 0.628
F 0.584 0.724 0.863
F 0.993 0.724 0.552
F 0.843 0.379 0.952
F 0.902 0.381 0.663
F 0.979 0.880 0.826
F 0.844 0.069 0.951
F 0.223 0.377 0.509
F 0.771 0.724 0.021
F 0.222 0.070 0.509
F 0.901 0.070 0.663
F 0.981 0.570 0.826
F 0.433 0.725 0.648
F 0.459 0.225 0.844
F 0.810 0.224 0.540
F 0.198 0.724 0.966
F 0.397 0.223 0.141
F 0.848 0.565 0.359
F 0.176 0.878 0.051
F 0.945 0.224 0.446
F 0.996 0.377 0.176
F 0.846 0.878 0.359
F 0.727 0.877 0.486
F 0.176 0.569 0.050
F 0.727 0.571 0.486
F 0.429 0.223 0.980
F 0.997 0.067 0.176
F 0.248 0.722 0.327
F 0.556 0.722 0.156
F 0.521 0.223 0.352
F 0.834 0.223 0.036
F 0.147 0.723 0.458
Ag has 2 to 7 O/F at 2.16–2.67 Å (uncounted ones from 2.65); B has 4 O/F at 1.39–1.43 Å.
Volume 13.00 Å³/atom. Energy +5.2 meV/atom.

S34, with 30 atoms in the cell that was calculated:
P1; a 6.714, b 6.818, c 9.325, α 96.0, β 96.5, γ 113.3
Ag 0.550 0.769 0.965
Ag 0.562 0.279 0.033
Ag 0.041 0.465 0.987
Ag 0.048 0.972 0.014
Ag 0.265 0.917 0.664
Ag 0.449 0.594 0.332
Ag 0.689 0.496 0.670
Ag 0.869 0.164 0.335
B 0.803 0.034 0.653
B 0.989 0.714 0.346
B 0.147 0.364 0.649
B 0.338 0.045 0.353
O 0.958 0.178 0.579
O 0.183 0.891 0.420
F 0.509 0.200 0.458
F 0.271 0.465 0.545
F 0.857 0.612 0.447
F 0.627 0.876 0.552
F 0.776 0.589 0.923
F 0.817 0.130 0.083
F 0.858 0.774 0.245
F 0.714 0.142 0.748
F 0.433 0.948 0.255
F 0.288 0.317 0.751
F 0.895 0.922 0.739
F 0.038 0.554 0.265
F 0.091 0.520 0.727
F 0.244 0.160 0.269
F 0.321 0.931 0.909
F 0.369 0.478 0.085
Ag has 2 to 7 O/F at 2.24–2.71 Å (uncounted ones from 2.63); B has 4 O/F at 1.40–1.42 Å.
Volume 12.81 Å³/atom. Energy +5.7 meV/atom.
By those neighbours, the Ag polyhedra share corners and edges with one another and form sheets; the B polyhedra share corners with one another and form isolated groups. All the bonds between cations and anions together form a three-dimensional network.

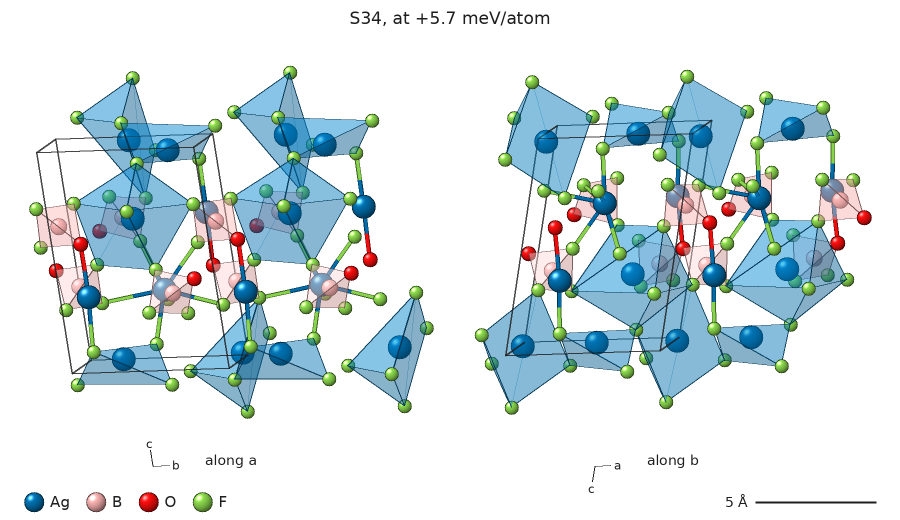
S34, at +5.7 meV/atom, seen along a (left) and along b (right), with its conventional cell outlined. Polyhedra are drawn round Ag and B where four to nine neighbours enclose it.

S48, with 60 atoms in the cell that was calculated:
P1; a 6.625, b 7.100, c 17.226, α 90.0, β 100.3, γ 90.0
Ag 0.622 0.775 0.682
Ag 0.869 0.277 0.815
Ag 0.118 0.515 0.662
Ag 0.373 0.016 0.835
Ag 0.707 0.782 0.514
Ag 0.785 0.284 0.983
Ag 0.117 0.032 0.670
Ag 0.374 0.533 0.827
Ag 0.123 0.759 0.182
Ag 0.368 0.259 0.315
Ag 0.617 0.502 0.170
Ag 0.874 0.002 0.327
Ag 0.206 0.750 0.014
Ag 0.284 0.249 0.483
Ag 0.618 0.019 0.162
Ag 0.873 0.518 0.335
B 0.760 0.264 0.504
B 0.877 0.771 0.865
B 0.731 0.765 0.993
B 0.614 0.270 0.632
B 0.260 0.269 0.004
B 0.376 0.763 0.365
B 0.231 0.768 0.493
B 0.115 0.264 0.132
O 0.890 0.747 0.947
O 0.601 0.247 0.550
O 0.390 0.784 0.447
O 0.102 0.286 0.050
F 0.577 0.276 0.868
F 0.244 0.418 0.949
F 0.914 0.775 0.629
F 0.958 0.258 0.551
F 0.720 0.119 0.676
F 0.771 0.620 0.821
F 0.772 0.936 0.836
F 0.148 0.278 0.761
F 0.248 0.598 0.536
F 0.076 0.778 0.847
F 0.344 0.778 0.736
F 0.243 0.099 0.961
F 0.415 0.276 0.650
F 0.248 0.917 0.548
F 0.533 0.760 0.945
F 0.719 0.435 0.662
F 0.077 0.259 0.368
F 0.033 0.774 0.445
F 0.414 0.759 0.129
F 0.458 0.275 0.052
F 0.220 0.099 0.162
F 0.270 0.599 0.335
F 0.844 0.756 0.236
F 0.647 0.256 0.261
F 0.747 0.616 0.048
F 0.743 0.114 0.449
F 0.576 0.757 0.347
F 0.743 0.433 0.461
F 0.915 0.257 0.150
F 0.749 0.935 0.036
F 0.272 0.916 0.322
F 0.220 0.415 0.176
Ag has 2 to 7 O/F at 2.20–2.73 Å (uncounted ones from 2.64); B has 4 O/F at 1.41–1.42 Å.
Volume 13.29 Å³/atom. Energy +6.9 meV/atom.
By those neighbours, the Ag polyhedra share corners, edges and faces with one another and form sheets; the B polyhedra share corners with one another and form isolated groups. All the bonds between cations and anions together form a three-dimensional network.

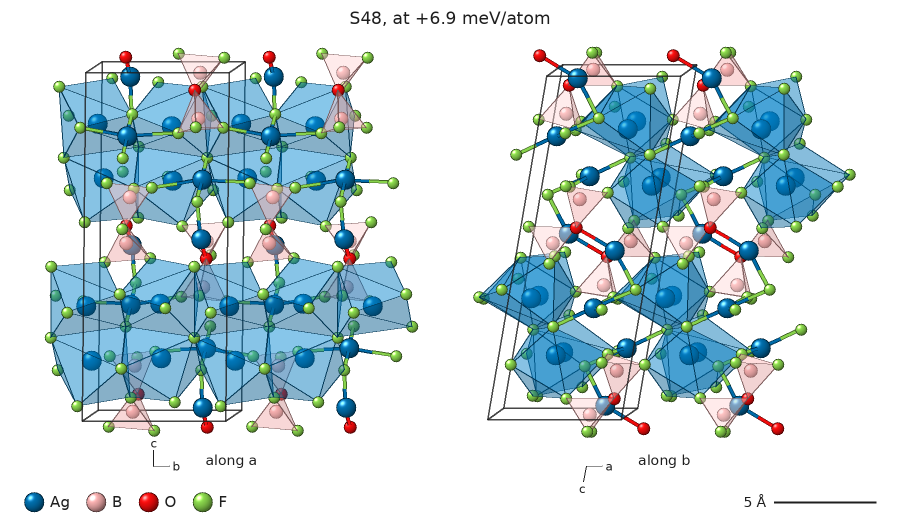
S48, at +6.9 meV/atom, seen along a (left) and along b (right), with its conventional cell outlined. Polyhedra are drawn round Ag and B where four to nine neighbours enclose it.

S189, with 60 atoms in the cell that was calculated:
P213; a 9.303, b 9.303, c 9.303, α 90.0, β 90.0, γ 90.0
Ag 12b 0.112 0.084 0.855
Ag 4a 0.511 0.511 0.511
B 4a 0.638 0.138 0.362
B 4a 0.793 0.707 0.293
O 4a 0.449 0.551 0.051
F 12b 0.715 0.589 0.349
F 12b 0.212 0.605 0.126
F 4a 0.708 0.792 0.208
F 4a 0.661 0.661 0.661
Ag has 2 or 7 O/F at 2.16–2.57 Å (uncounted ones from 2.61); B has 4 O/F at 1.37–1.43 Å.
Volume 13.42 Å³/atom. Energy +13.4 meV/atom.
By those neighbours, the Ag polyhedra share corners with one another and form a three-dimensional network; no two B share an anion. All the bonds between cations and anions together form a three-dimensional network.

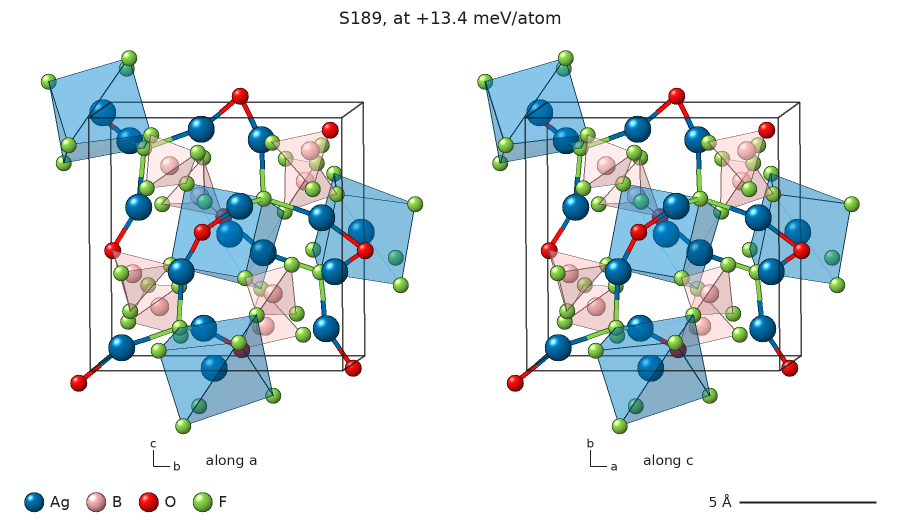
S189, at +13.4 meV/atom, seen along a (left) and along c (right), with its conventional cell outlined. Polyhedra are drawn round Ag and B where four to nine neighbours enclose it.

The lowest state's formation energy from the elements is -1.995 eV per atom. It lies at +15.9 meV/atom against the lowest mixture of the competing phases that were tried. At 0 K in this potential, Ag4B2OF8 is unstable against decomposition into Ag2O and AgBF4. In this potential, at 100, 200 and 300 K Ag4B2OF8 is unstable, and would split into Ag2F, AgBF4, AgBOF2 and O2 gas; at 450 and 600 K it is unstable, and would split into Ag, AgBF4 and O2 gas; at 750 and 900 K it is unstable, and would split into Ag2F, BF3 gas and O2 gas.
